# Piezoelectricity, polarisation and second harmonics: Sn2B2OF8, polymorph S4

The nominal charges in Sn2B2OF8 are Sn +2, B +3, O -2 and F -1.

The state of this polymorph that was run is S8.

## Strained cells

The point group 1 has no inversion centre, so a strain can polarise the crystal. The relaxed cell was strained in each of the six ways, in both senses, with the atoms held at their fractional places. Each cell gave its polarisation as a Berry phase, its stress and its forces, in r²SCAN+rVV10 in our DFT code, on a mesh of 6×5×3 k-points. Shears are engineering strains, and a positive stress is a tension. The phases are along the cell's three vectors, in cycles, and only their changes mean anything. For each cell our DFT code printed the axis, the mesh, and the electronic, ionic and total phases, and returned the stress in GPa, as xx, yy, zz, yz, xz and xy, and the forces in eV/Å:

```
strain xx +1%
b1 6×5×3 0.31988485 86.84891450 87.16879935
b2 6×5×3 0.81828580 93.46033512 94.27862092
b3 6×5×3 -0.02430970 90.74738834 90.72307864
stress 1.8392 0.6887 0.7713 0.1504 0.0459 -0.0606
B1 0.08316 0.00928 0.09143
B2 -0.03345 -0.00170 -0.04405
B3 0.04069 0.01852 0.09261
B4 -0.03446 0.00483 -0.03815
O1 -0.03592 0.01371 -0.04527
O2 -0.03315 0.01365 -0.04438
F1 -0.16713 0.01260 0.11750
F2 0.12439 -0.04499 -0.08690
F3 -0.06097 -0.00733 -0.02899
F4 0.09052 0.01155 0.01667
F5 0.13502 0.12031 -0.00597
F6 0.01026 -0.04123 0.04729
F7 -0.30417 0.02832 -0.06464
F8 0.17635 -0.10611 0.02138
F9 -0.16223 0.01018 0.11431
F10 0.14357 -0.04868 -0.10621
F11 0.06894 -0.00286 -0.02786
F12 0.08440 0.00615 0.00801
F13 0.12986 0.11899 -0.00620
F14 0.00909 -0.04259 0.04678
F15 -0.27640 0.02513 -0.04747
F16 0.18058 -0.10583 0.01859
Sn1 -0.06948 0.07238 0.08490
Sn2 0.04934 -0.06431 -0.10562
Sn3 -0.08427 0.07632 0.09642
Sn4 -0.06452 -0.07629 -0.10420

strain xx -1%
b1 6×5×3 0.31901169 86.84891450 87.16792620
b2 6×5×3 0.81991764 93.46033512 94.28025276
b3 6×5×3 -0.02371471 90.74738834 90.72367363
stress -1.9624 -0.7377 -0.8023 -0.1690 -0.0412 0.0761
B1 -0.10160 -0.00916 -0.10385
B2 0.03397 -0.00098 0.04661
B3 -0.05741 -0.01546 -0.10224
B4 0.03443 -0.00768 0.04404
O1 0.03526 -0.01622 0.04318
O2 0.03074 -0.01256 0.04119
F1 0.17039 -0.01397 -0.12170
F2 -0.13062 0.05031 0.09446
F3 0.06800 0.00252 0.02826
F4 -0.09620 -0.00604 -0.01209
F5 -0.13618 -0.12330 0.00691
F6 -0.01173 0.04310 -0.04802
F7 0.33030 -0.03221 0.07360
F8 -0.17898 0.10930 -0.02095
F9 0.16681 -0.01113 -0.12092
F10 -0.14742 0.05302 0.11011
F11 -0.07832 -0.00253 0.02340
F12 -0.09177 -0.00202 -0.00572
F13 -0.12986 -0.12129 0.00636
F14 -0.00890 0.04290 -0.04594
F15 0.29825 -0.02838 0.05365
F16 -0.18415 0.11155 -0.01886
Sn1 0.07553 -0.07724 -0.09059
Sn2 -0.05620 0.07235 0.10391
Sn3 0.09359 -0.08437 -0.09751
Sn4 0.07204 0.07945 0.11269

strain yy +1%
b1 6×5×3 0.32335905 86.84891450 87.17227355
b2 6×5×3 0.81782741 93.46033512 94.27816253
b3 6×5×3 -0.02165714 90.74738834 90.72573120
stress 0.6963 2.1097 0.7214 -0.0918 0.0942 0.0412
B1 -0.04904 -0.04870 -0.11659
B2 -0.10531 0.03168 0.02598
B3 -0.04180 -0.05278 -0.11452
B4 -0.10606 0.01029 0.02914
O1 0.02323 0.18984 0.06355
O2 0.01992 0.19335 0.06478
F1 -0.04157 -0.00212 0.00086
F2 0.01802 -0.06913 -0.04338
F3 -0.02440 -0.01046 -0.03652
F4 0.01076 0.04285 0.02786
F5 0.09611 0.24813 -0.00997
F6 -0.00392 -0.23501 0.12387
F7 -0.03319 0.00012 -0.01886
F8 0.12156 -0.22299 0.02052
F9 -0.03962 -0.00607 -0.00026
F10 0.02289 -0.05805 -0.05596
F11 0.00639 -0.01042 -0.03479
F12 0.00925 0.04245 0.02815
F13 0.10429 0.26403 -0.00891
F14 -0.00889 -0.22772 0.11961
F15 -0.03608 -0.00269 -0.01066
F16 0.12030 -0.20227 0.01327
Sn1 -0.04069 0.15390 0.03877
Sn2 0.03145 -0.08359 -0.07473
Sn3 -0.03672 0.14755 0.03822
Sn4 -0.01688 -0.09219 -0.06945

strain yy -1%
b1 6×5×3 0.31542913 86.84891450 87.16434364
b2 6×5×3 0.82038707 93.46033512 94.28072219
b3 6×5×3 -0.02634517 90.74738834 90.72104316
stress -0.7299 -2.2635 -0.7541 0.1073 -0.0938 -0.0475
B1 0.05200 0.05453 0.12964
B2 0.12187 -0.02708 -0.02546
B3 0.04443 0.06182 0.12940
B4 0.12118 -0.00179 -0.02527
O1 -0.03132 -0.20327 -0.07735
O2 -0.02935 -0.20293 -0.07976
F1 0.03897 0.00231 0.00203
F2 -0.01896 0.07250 0.04520
F3 0.02720 0.01108 0.04021
F4 -0.00813 -0.04551 -0.02932
F5 -0.10363 -0.26786 0.01217
F6 0.00358 0.25064 -0.13335
F7 0.03537 0.00005 0.02012
F8 -0.12831 0.23073 -0.02111
F9 0.03869 0.00687 0.00046
F10 -0.02169 0.05962 0.05458
F11 -0.00721 0.01082 0.03500
F12 -0.00667 -0.04657 -0.03268
F13 -0.11140 -0.28513 0.01018
F14 0.01043 0.24158 -0.12724
F15 0.03538 0.00357 0.00980
F16 -0.12660 0.21017 -0.01377
Sn1 0.04065 -0.16199 -0.03837
Sn2 -0.03247 0.09040 0.07150
Sn3 0.03802 -0.15865 -0.03222
Sn4 0.01799 0.09406 0.07560

strain zz +1%
b1 6×5×3 0.32000583 86.84891450 87.16892033
b2 6×5×3 0.81727908 93.46033512 94.27761420
b3 6×5×3 -0.02382979 90.74738834 90.72355855
stress 0.7661 0.7121 1.8389 0.0616 -0.0567 -0.0097
B1 -0.02288 0.03770 -0.00076
B2 0.12555 0.00443 0.00742
B3 -0.02431 0.04332 0.02130
B4 0.12725 0.00795 0.00264
O1 -0.06756 0.01619 -0.15624
O2 -0.07170 0.01990 -0.16028
F1 -0.11516 0.00266 0.25072
F2 0.09065 -0.03801 -0.19102
F3 -0.01960 -0.02951 -0.06334
F4 0.01607 0.02430 0.04220
F5 0.04750 0.03627 0.00714
F6 -0.01511 -0.10875 0.17864
F7 -0.09041 0.01796 -0.05565
F8 0.05457 -0.01748 0.01899
F9 -0.11714 -0.00327 0.25563
F10 0.11137 -0.03974 -0.22771
F11 0.00683 -0.02564 -0.06083
F12 0.01174 0.02606 0.04139
F13 0.05106 0.03753 0.00855
F14 -0.02243 -0.10501 0.17379
F15 -0.08566 0.01075 -0.03830
F16 0.05227 -0.01219 0.01723
Sn1 -0.02853 0.09539 0.06364
Sn2 0.02711 -0.04393 -0.09669
Sn3 -0.02268 0.09080 0.06583
Sn4 -0.01879 -0.04768 -0.10429

strain zz -1%
b1 6×5×3 0.31876693 86.84891450 87.16768143
b2 6×5×3 0.82088471 93.46033512 94.28121983
b3 6×5×3 -0.02421505 90.74738834 90.72317329
stress -0.8075 -0.7634 -1.9399 -0.0698 0.0710 0.0143
B1 0.02615 -0.04565 -0.00361
B2 -0.14146 -0.00553 -0.01400
B3 0.02827 -0.04852 -0.02485
B4 -0.14465 -0.00854 -0.00467
O1 0.07420 -0.01590 0.17025
O2 0.07691 -0.01641 0.17399
F1 0.12158 -0.00491 -0.26216
F2 -0.10012 0.04232 0.20269
F3 0.02202 0.03328 0.07055
F4 -0.01426 -0.02543 -0.04416
F5 -0.04728 -0.03597 -0.00782
F6 0.01540 0.11740 -0.18442
F7 0.09394 -0.01740 0.05602
F8 -0.05330 0.01341 -0.01693
F9 0.12536 0.00175 -0.27015
F10 -0.11977 0.04304 0.23709
F11 -0.00707 0.02896 0.06463
F12 -0.00983 -0.02903 -0.04638
F13 -0.05007 -0.03712 -0.01008
F14 0.02482 0.11187 -0.17753
F15 0.08563 -0.00853 0.03504
F16 -0.05089 0.00987 -0.01600
Sn1 0.02844 -0.10081 -0.06925
Sn2 -0.02809 0.04948 0.09441
Sn3 0.02346 -0.09882 -0.06624
Sn4 0.02062 0.04718 0.11355

strain yz +2%
b1 6×5×3 0.31554139 86.84891450 87.16445589
b2 6×5×3 0.82859942 93.46033512 94.28893454
b3 6×5×3 -0.02782832 90.74738834 90.71956002
stress 0.2958 -0.2503 0.0969 1.5763 -0.0245 0.1865
B1 -0.09016 -0.23471 0.07608
B2 0.04662 0.00097 0.00490
B3 -0.12204 -0.21953 0.08993
B4 0.04760 0.00186 0.00700
O1 0.04623 0.10493 0.10334
O2 0.05093 0.10788 0.11273
F1 -0.00085 0.05847 0.03716
F2 0.03276 -0.11643 -0.08901
F3 -0.03123 -0.08010 -0.06302
F4 0.02347 0.04676 0.05227
F5 0.01800 0.00713 0.11329
F6 -0.02366 0.26656 -0.28504
F7 0.00460 -0.05822 0.01089
F8 -0.03609 0.05358 -0.06211
F9 0.00880 0.06175 0.02657
F10 0.04239 -0.14417 -0.09709
F11 0.00759 -0.07111 -0.05730
F12 0.01257 0.05455 0.05947
F13 0.01470 0.00984 0.12006
F14 -0.01140 0.25364 -0.27752
F15 0.00269 -0.04087 -0.01386
F16 -0.03350 0.03879 -0.05282
Sn1 -0.01679 0.07962 0.19042
Sn2 0.01994 -0.12495 -0.09970
Sn3 -0.00416 0.07289 0.18748
Sn4 -0.00904 -0.12913 -0.09417

strain yz -2%
b1 6×5×3 0.32343209 86.84891450 87.17234659
b2 6×5×3 0.80967426 93.46033512 94.27000938
b3 6×5×3 -0.02023971 90.74738834 90.72714863
stress -0.3421 0.1464 -0.1662 -1.6026 0.0235 -0.1864
B1 0.09729 0.21991 -0.05126
B2 -0.04618 -0.00129 -0.00993
B3 0.12839 0.20920 -0.06326
B4 -0.04859 -0.00128 -0.00864
O1 -0.04758 -0.11531 -0.12490
O2 -0.05371 -0.11606 -0.13559
F1 0.00191 -0.05887 -0.03130
F2 -0.03782 0.12781 0.09941
F3 0.03309 0.08792 0.08008
F4 -0.02363 -0.05690 -0.06331
F5 -0.02337 -0.00876 -0.11459
F6 0.02072 -0.23964 0.26233
F7 0.00307 0.05824 -0.00966
F8 0.03292 -0.05870 0.06487
F9 -0.00596 -0.06158 -0.02329
F10 -0.04642 0.15251 0.10550
F11 -0.00918 0.07771 0.07003
F12 -0.01084 -0.06642 -0.07373
F13 -0.01971 -0.01144 -0.12198
F14 0.01150 -0.22905 0.25684
F15 0.00178 0.04266 0.01102
F16 0.03125 -0.04304 0.05539
Sn1 0.01860 -0.10058 -0.20427
Sn2 -0.02252 0.14445 0.10988
Sn3 0.00549 -0.09500 -0.19494
Sn4 0.00951 0.14351 0.11532

strain xz +2%
b1 6×5×3 0.31889384 86.84891450 87.16780834
b2 6×5×3 0.81939568 93.46033512 94.27973080
b3 6×5×3 -0.02419991 90.74738834 90.72318842
stress 0.0478 0.1618 -0.1601 -0.0235 1.4949 0.1850
B1 0.22108 -0.10884 -0.14589
B2 -0.08501 0.04088 0.28723
B3 0.20760 -0.11814 -0.17689
B4 -0.07799 0.05065 0.27707
O1 -0.08975 0.00337 -0.13495
O2 -0.09196 0.00588 -0.14256
F1 0.28162 0.00223 -0.27314
F2 -0.21759 0.05910 0.26228
F3 -0.06854 -0.02203 -0.02798
F4 0.03565 0.00272 0.04715
F5 -0.01725 0.02114 0.10591
F6 0.10085 -0.00787 -0.01868
F7 -0.17272 0.00975 -0.17590
F8 0.04084 -0.01972 0.11855
F9 0.27655 0.00934 -0.26835
F10 -0.25484 0.06213 0.30883
F11 -0.06022 -0.01853 -0.01588
F12 0.01460 -0.02092 0.01961
F13 -0.01818 0.01397 0.10705
F14 0.09700 -0.00621 -0.02726
F15 -0.12502 0.00481 -0.15257
F16 0.03748 -0.02081 0.11758
Sn1 0.04567 0.01994 -0.06279
Sn2 -0.06873 -0.00441 0.02375
Sn3 0.07399 0.04359 -0.03224
Sn4 -0.08513 -0.00204 -0.01992

strain xz -2%
b1 6×5×3 0.32007310 86.84891450 87.16898760
b2 6×5×3 0.81885262 93.46033512 94.27918774
b3 6×5×3 -0.02389709 90.74738834 90.72349125
stress -0.1264 -0.2144 0.0950 0.0247 -1.4861 -0.1810
B1 -0.22370 0.10480 0.12207
B2 0.06011 -0.04160 -0.28435
B3 -0.20638 0.11631 0.15268
B4 0.05207 -0.05153 -0.27058
O1 0.10147 -0.00456 0.15057
O2 0.10133 -0.00427 0.15702
F1 -0.26080 -0.00384 0.25468
F2 0.20503 -0.05005 -0.24291
F3 0.07060 0.02219 0.02886
F4 -0.03909 -0.00259 -0.04512
F5 0.01123 -0.02630 -0.10585
F6 -0.10311 0.01335 0.01364
F7 0.19460 -0.00941 0.18459
F8 -0.04471 0.02005 -0.12192
F9 -0.25462 -0.00998 0.24731
F10 0.24273 -0.05486 -0.28935
F11 0.05388 0.01822 0.01387
F12 -0.01937 0.01986 -0.02058
F13 0.01302 -0.01918 -0.10779
F14 -0.09734 0.00989 0.02411
F15 0.14220 -0.00317 0.15881
F16 -0.04156 0.02311 -0.12136
Sn1 -0.04247 -0.02233 0.06072
Sn2 0.06459 0.00561 -0.02375
Sn3 -0.06718 -0.04984 0.03459
Sn4 0.08749 0.00012 0.03002

strain xy +2%
b1 6×5×3 0.31026748 86.84891450 87.15918198
b2 6×5×3 0.82965656 93.46033512 94.28999168
b3 6×5×3 -0.02417063 90.74738834 90.72321771
stress -0.1682 0.0551 -0.0388 0.1839 0.1833 1.2446
B1 -0.06880 -0.03685 -0.07158
B2 0.04303 -0.22093 0.06265
B3 -0.04488 -0.04483 -0.09454
B4 0.07368 -0.20057 0.05379
O1 0.07576 -0.01692 0.04327
O2 0.07356 -0.01048 0.04577
F1 0.03678 -0.11509 -0.00806
F2 -0.08840 0.06049 0.02681
F3 -0.01070 -0.03413 -0.01057
F4 0.03232 0.01148 0.01608
F5 0.23583 0.22335 0.01714
F6 -0.09629 -0.02692 -0.02751
F7 0.08759 -0.11701 0.00544
F8 -0.26701 0.26718 -0.03331
F9 0.02199 -0.11830 0.00854
F10 -0.09445 0.07201 0.03585
F11 -0.00405 -0.00026 -0.00977
F12 0.01010 -0.00382 -0.00838
F13 0.23300 0.21807 0.01395
F14 -0.09471 -0.03550 -0.02230
F15 0.07470 -0.11480 0.00131
F16 -0.26538 0.25047 -0.02652
Sn1 0.04700 -0.04279 -0.03763
Sn2 -0.02810 0.04843 0.01683
Sn3 0.07538 -0.01385 -0.00305
Sn4 -0.05792 0.00157 0.00576

strain xy -2%
b1 6×5×3 0.32863422 86.84891450 87.17754873
b2 6×5×3 0.80851766 93.46033512 94.26885279
b3 6×5×3 -0.02387514 90.74738834 90.72351320
stress 0.1045 -0.1219 0.0089 -0.1890 -0.1828 -1.2425
B1 0.06924 0.03690 0.07048
B2 -0.01377 0.22052 -0.05905
B3 0.04476 0.04704 0.09460
B4 -0.04609 0.20026 -0.04707
O1 -0.07780 0.01408 -0.04931
O2 -0.07653 0.01164 -0.05246
F1 -0.03102 0.11397 0.00497
F2 0.08775 -0.05818 -0.02354
F3 0.01572 0.03105 0.01166
F4 -0.03489 -0.00981 -0.01387
F5 -0.25134 -0.24526 -0.01647
F6 0.09265 0.02946 0.02505
F7 -0.07788 0.12135 0.00052
F8 0.24547 -0.25060 0.03041
F9 -0.01518 0.11792 -0.01402
F10 0.09520 -0.07132 -0.03521
F11 -0.00582 -0.00322 0.00762
F12 -0.01450 0.00352 0.00765
F13 -0.24700 -0.24000 -0.01442
F14 0.09303 0.03680 0.02132
F15 -0.06815 0.11942 0.00278
F16 0.24356 -0.23257 0.02338
Sn1 -0.04367 0.04205 0.03437
Sn2 0.02026 -0.04417 -0.01739
Sn3 -0.06961 0.01015 0.00428
Sn4 0.06562 -0.00102 0.00368
```

A change of one cycle is a polarisation of one electron's charge times that vector over the volume. For the strain xy the phases change by -0.01837, 0.02114, -0.00030 over 4%. Multiplying by the unstrained vectors, dividing by 328.82 Å³ and by the strain, and taking 1 e/Å² as 16.022 C/m² gives -0.045, 0.162, -0.004 C/m² along x, y and z. Here and below a 3×6 matrix has the polarisation along x, y and z as rows and the strains xx, yy, zz, yz, xz and xy as columns. With the atoms held, and averaged over the symmetry, the piezoelectric tensor e in C/m² is:

```
-0.001   0.087  -0.005  -0.002  -0.005  -0.045
-0.025  -0.037  -0.055   0.144   0.004   0.162
-0.017   0.131   0.011  -0.106  -0.004  -0.004
```

Real atoms don't stay put. The strain's forces on them, Λ, shift them by Φ⁻¹Λ, where Φ is the force constants, and the Born charges turn those shifts into a polarisation. The shifts, in Å for a strain of 1, are the following for one atom of each site, along x, y and z:

| Site | xx | yy | zz | yz | xz | xy |
| --- | --- | --- | --- | --- | --- | --- |
| B1 | -0.47 0.01 -0.04 | 0.12 -0.82 0.28 | -0.37 -0.06 -0.02 | 0.08 0.10 -0.79 | 0.24 -0.05 -0.29 | -0.44 -0.10 0.07 |
| B2 | 0.83 -0.01 -0.29 | 0.37 0.50 -0.37 | 0.77 0.02 0.51 | -0.02 0.03 0.43 | 0.38 0.21 0.29 | 0.12 0.31 0.11 |
| B3 | -1.23 -0.21 0.36 | -0.34 -0.89 0.39 | 0.03 -0.05 -0.36 | -0.07 0.06 -0.69 | 0.06 -0.13 -0.22 | -0.59 0.07 -0.08 |
| B4 | 0.85 -0.06 -0.14 | 0.60 0.49 -0.32 | 0.34 0.23 0.63 | 0.10 0.04 0.46 | 0.27 0.31 0.30 | 0.54 0.13 0.17 |
| O1 | 0.76 -0.07 -0.48 | 0.69 0.30 -0.13 | -0.47 0.03 0.19 | 0.23 0.16 0.11 | 0.32 0.14 -0.39 | 0.35 -0.10 0.21 |
| O2 | 0.53 -0.26 -0.44 | 0.26 0.24 -0.09 | -0.18 -0.07 0.12 | 0.15 0.19 0.10 | 0.26 0.02 -0.30 | -0.10 0.09 0.18 |
| F1 | -0.23 0.45 -0.48 | 0.38 0.24 -0.24 | 1.23 -0.39 2.26 | -0.17 0.28 0.30 | 0.60 0.00 -0.49 | 0.32 0.06 0.17 |
| F2 | -1.70 -0.69 -0.98 | -0.41 -1.91 0.23 | -0.41 -0.39 -0.95 | 0.29 -0.24 -0.93 | -0.72 -0.01 -0.06 | -0.59 0.20 0.02 |
| F3 | -0.34 0.21 0.29 | -0.31 0.00 0.06 | -0.40 -0.26 -1.12 | 0.06 -0.40 0.15 | -0.78 -0.07 -0.36 | 0.35 -0.26 -0.13 |
| F4 | 1.59 1.12 -0.23 | -0.18 1.61 -0.36 | -0.40 -0.22 0.21 | 0.01 0.07 0.51 | 0.05 -0.41 0.45 | 0.74 -0.17 -0.02 |
| F5 | 1.81 -0.22 -0.50 | 0.37 1.44 -0.05 | 0.24 0.24 0.42 | 0.04 0.17 1.28 | -0.06 0.55 0.61 | 0.87 0.61 -0.04 |
| F6 | -0.22 0.16 0.26 | 0.11 -1.50 0.79 | -0.19 0.01 0.99 | -0.24 0.27 -1.63 | 1.24 0.11 -0.02 | -0.97 -0.25 -0.09 |
| F7 | -2.44 0.67 1.38 | -0.05 -0.50 0.80 | -0.50 -0.38 -0.26 | 0.19 0.26 -0.88 | -0.37 -0.59 -0.32 | -0.24 -0.41 0.06 |
| F8 | 1.49 -0.14 0.21 | 0.61 -0.54 -0.46 | 1.28 0.39 0.10 | -0.24 0.06 -0.32 | 0.78 0.59 0.99 | -0.46 0.70 -0.01 |
| F9 | -0.54 0.84 -0.61 | 0.43 0.18 -0.31 | 0.74 -0.11 2.31 | -0.07 0.35 0.28 | 0.38 -0.17 -0.54 | 0.56 0.06 0.20 |
| F10 | -1.77 -1.50 -0.37 | -0.73 -2.00 0.31 | 0.01 -0.03 -1.46 | 0.10 -0.53 -0.66 | -0.74 -0.27 0.16 | -0.63 0.68 -0.15 |
| F11 | 2.01 -0.99 -0.27 | -0.43 -0.28 0.00 | -0.35 -0.10 -1.01 | 0.11 -0.32 0.12 | -0.89 -0.31 -0.28 | -0.15 -0.15 -0.16 |
| F12 | 1.61 0.80 -0.08 | -0.45 1.24 -0.30 | -0.29 -0.26 0.29 | 0.09 0.30 0.61 | -0.08 -0.54 0.28 | 0.24 -0.42 -0.09 |
| F13 | 2.46 -0.60 -0.27 | 0.64 1.46 0.20 | -0.12 0.38 0.55 | 0.17 0.13 1.31 | -0.25 0.61 0.82 | 1.37 0.30 0.02 |
| F14 | -1.05 0.19 0.85 | -0.14 -1.60 0.91 | 0.51 -0.26 0.40 | -0.68 0.43 -1.32 | 0.82 0.03 0.09 | -0.91 -0.20 -0.36 |
| F15 | -2.54 0.64 1.25 | -0.41 -0.75 0.93 | -0.13 -0.53 -0.37 | 0.04 0.39 -0.90 | -0.39 -0.51 -0.47 | -0.42 -0.53 -0.10 |
| F16 | 0.92 -0.66 0.69 | 0.78 -0.51 -0.30 | 0.79 0.62 0.33 | -0.19 -0.03 -0.24 | 0.70 0.65 1.01 | -0.29 0.36 0.23 |
| Sn1 | -1.21 0.34 0.44 | -0.47 2.00 -0.47 | -0.69 0.65 -0.56 | 0.19 -0.16 1.27 | 0.61 0.07 -0.46 | 1.21 -0.31 0.08 |
| Sn2 | 2.75 0.49 -0.24 | 0.13 0.09 -0.48 | -0.12 -0.16 -1.35 | -0.27 -0.93 0.01 | -1.16 -0.16 -0.11 | -0.57 -0.09 -0.13 |
| Sn3 | -1.47 -0.14 -0.05 | -0.78 1.88 -0.68 | -0.57 0.70 -0.42 | 0.11 -0.08 1.33 | 0.37 -0.06 -0.41 | 0.74 -0.18 -0.14 |
| Sn4 | -2.38 -0.35 -0.28 | -0.79 -0.35 -0.36 | -0.75 0.00 -1.44 | -0.01 -0.62 0.09 | -1.62 -0.01 -0.32 | -1.03 -0.39 -0.02 |

They add this to e, in C/m²:

```
-0.660  -0.272  -0.173   0.037  -0.115  -0.091
 0.067   0.634   0.369  -0.527  -0.039  -0.220
-0.092  -0.672  -0.585   0.484  -0.097   0.045
```

So the whole tensor is:

```
-0.661  -0.186  -0.177   0.035  -0.121  -0.135
 0.042   0.597   0.314  -0.383  -0.035  -0.058
-0.109  -0.541  -0.574   0.378  -0.101   0.041
```

Its largest entry has a size of 0.66 ± 0.02 C/m². Worked out again, it changes by 0.003 with every frequency raised by 0.15%, as the tests moved the first frozen mode, with its noise added in quadrature; by 0.019 with the Born charges raised by the program's estimate of their error. In quadrature those give 0.020. With the field's response in HSE06 instead it is 0.66 C/m², which the error bar leaves out.

The same shifts lower the elastic constants by ΛᵀΦ⁻¹Λ/V, from a mean of 199.2 GPa for C₁₁, C₂₂ and C₃₃ with the atoms held to 52.5. At zero field, in GPa, they are:

```
 36.2   10.1   11.3    1.0    7.6    1.0
 10.1   61.3   22.9  -16.2    2.1    2.2
 11.3   22.9   60.1   -7.8    2.5   -0.9
  1.0  -16.2   -7.8   20.8   -0.5    2.1
  7.6    2.1    2.5   -0.5   10.9    1.3
  1.0    2.2   -0.9    2.1    1.3   15.2
```

The response to a stress is d = e C⁻¹, in pC/N:

```
-19.45    1.48    0.51    4.91    3.44   -8.71
  0.69    5.90    1.33  -13.24   -5.54   -2.35
  1.07   -2.89   -6.63   13.02   -7.56    1.54
```

Over all directions, the largest longitudinal coefficient, the charge on two faces for a force across them, is 20.2 ± 0.8 pC/N, along (-0.99, -0.12, 0.09). Worked out again, it changes by 0.50 with every frequency raised by 0.15%, as the tests moved the first frozen mode, with its noise added in quadrature; by 0.56 with the Born charges raised by the program's estimate of their error. In quadrature those give 0.75. With the field's response in HSE06 instead it is 20.1 pC/N, which the error bar leaves out. The strained cells' mesh, cutoff and step weren't tested, and aren't in these error bars. In Kelvin's form, which doubles the shear constants, the lowest eigenvalue of the elastic constants is 14.7 GPa.

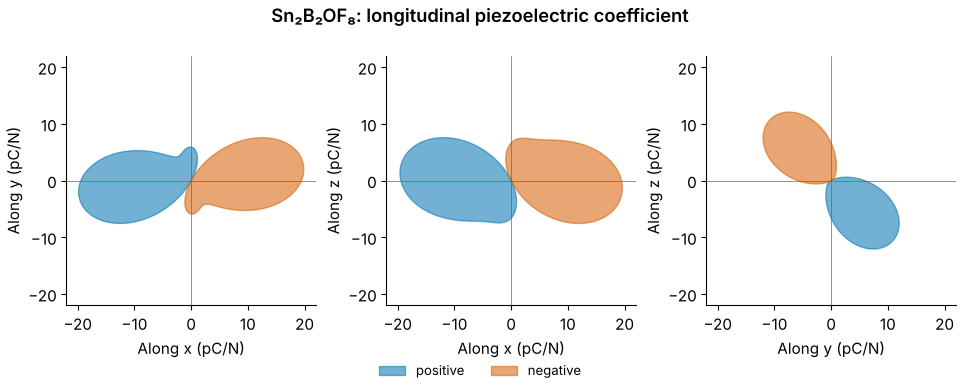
The longitudinal piezoelectric coefficient of polymorph S4 of Sn2B2OF8 in the three Cartesian planes. The distance from the centre is its size along that direction, and the colour its sign. A plane that looks empty has almost none.

## Polarisation

The point group 1 is polar. A polarisation has a meaning only against a non-polar reference, and the nearest centrosymmetric arrangement that was found in this cell needs an atom to move by 1.25 Å, so none is given.

## Second harmonics

Third-order perturbation theory in r²SCAN gives the electrons' static second-order susceptibility, half of which is the second-harmonic tensor. In pm/V, with the harmonic's polarisation as rows and the pump's pairs xx, yy, zz, yz, xz and xy as columns, it returned the susceptibility:

```
 1.2543  -0.8525  -0.0714   0.0914  -0.4776   0.2204
 0.2204   0.0670  -0.0429  -0.6291   0.0914  -0.8525
-0.4776  -0.6291  -0.0688  -0.0429  -0.0714   0.0914
```

Halved and averaged over the symmetry, that is:

```
 0.627  -0.426  -0.036   0.046  -0.239   0.110
 0.110   0.033  -0.021  -0.315   0.046  -0.426
-0.239  -0.315  -0.034  -0.021  -0.036   0.046
```

The largest static second-harmonic coefficient is d₁₁ = 0.627 ± 0.013 pm/V, and the root mean square for a powder is 0.445. That error bar is the program's own bound. These are the limits at long wavelength. The indices' dispersion, which decides whether the phases can be matched, isn't included.

The error bars are numerical, and rounded up. They leave out the functional's own error, which is usually the larger, and all effects of temperature.

```
Our DFT code, r²SCAN+rVV10, the stress and forces of a strained cell: 26 atoms (P1 at rest), 6×5×3 k-points, 500 eV, 7 s (median of 12 runs) on one NVIDIA GB200 GPU
```

## Limits

All values are at 0 K, for a single domain.
